# Molecular dynamics: survival, melting and thermal motion: Eu3LuMg, polymorph F2

Eu3LuMg is treated as an alloy, with no charges.

Classical molecular dynamics in a learned interatomic potential, by velocity Verlet with stochastic rescaling of the velocities and of the cell, which sample the constant-temperature, constant-pressure ensemble. It asks whether the structure survives heat, where it melts, and how its atoms move. The nuclei are classical, which overstates the heat capacity and the expansion of light or stiffly bound atoms near room temperature, and understates their motion. The potential has no explicit electrons or spins. The runs last tens of picoseconds in small boxes, so surviving them shows that nothing happens quickly, and says nothing of slow decomposition.

Polymorph F2 has several orderings. Only F2-1 was run, and it stands for orderings that have 100% of the weight at 300 K. No run is long enough for the orderings to come to equilibrium, so each keeps the one that it began with unless atoms are seen to move.

## The box

Relaxed again in the learned potential, the cell has 30 atoms, with a = 5.561, b = 5.787 and c = 34.715 Å, α = 90.0°, β = 94.6° and γ = 90.0°. Its volume is 37.120 Å³ per atom, 6.5% more than in r²SCAN+rVV10. This is the smallest cell with its shortest edges, and all directions below refer to it.

| Atom | Element | x | y | z |
| --- | --- | --- | --- | --- |
| 1 | Mg | 0.1792 | 0.7467 | 0.8584 |
| 2 | Mg | 0.4821 | 0.8060 | 0.4641 |
| 3 | Mg | 0.5789 | 0.8060 | 0.6577 |
| 4 | Mg | 0.6792 | 0.2533 | 0.8584 |
| 5 | Mg | 0.9821 | 0.1940 | 0.4641 |
| 6 | Mg | 0.0789 | 0.1940 | 0.6577 |
| 7 | Eu | 0.7083 | 0.7511 | 0.9166 |
| 8 | Eu | 0.8703 | 0.7499 | 0.2406 |
| 9 | Eu | 0.3298 | 0.7500 | 0.1596 |
| 10 | Eu | 0.4108 | 0.7524 | 0.3216 |
| 11 | Eu | 0.2487 | 0.7498 | 0.9975 |
| 12 | Eu | 0.9512 | 0.7331 | 0.4025 |
| 13 | Eu | 0.7893 | 0.7500 | 0.0785 |
| 14 | Eu | 0.1097 | 0.7330 | 0.7193 |
| 15 | Eu | 0.6501 | 0.7533 | 0.8001 |
| 16 | Eu | 0.2083 | 0.2489 | 0.9166 |
| 17 | Eu | 0.3703 | 0.2501 | 0.2406 |
| 18 | Eu | 0.8298 | 0.2500 | 0.1596 |
| 19 | Eu | 0.9108 | 0.2476 | 0.3216 |
| 20 | Eu | 0.7487 | 0.2502 | 0.9975 |
| 21 | Eu | 0.4512 | 0.2669 | 0.4025 |
| 22 | Eu | 0.2893 | 0.2500 | 0.0785 |
| 23 | Eu | 0.6097 | 0.2670 | 0.7193 |
| 24 | Eu | 0.1501 | 0.2467 | 0.8001 |
| 25 | Lu | 0.0050 | 0.6848 | 0.5099 |
| 26 | Lu | 0.0560 | 0.6849 | 0.6119 |
| 27 | Lu | 0.5305 | 0.8158 | 0.5609 |
| 28 | Lu | 0.5050 | 0.3152 | 0.5099 |
| 29 | Lu | 0.5560 | 0.3151 | 0.6119 |
| 30 | Lu | 0.0305 | 0.1842 | 0.5609 |

It was repeated 3×3×1 times, which gives 270 atoms and a box 16.6 Å wide at its narrowest. The time step was 3 fs, set by the lightest atom.

## Heating until it flows

Three independent runs began at 100 K and were heated at 20 K/ps at zero pressure, with the cell free to change size and shape. The first run's table has every element. Each row is a mean over 2 ps. An element's order is the projection of its 20 strongest Bragg amplitudes on those of the crystal at rest, Re Σ F(hkl) F₀(hkl)* / Σ |F₀(hkl)|². Vibration lowers it gently, and melting takes it to 0. Its move is the mean squared shift, in Å², of its atoms' mean positions since two rows before. The order counts as lost from where its mean over the atoms stays under 0.25, which sliding layers or turning groups can bring about too. The box flows from where every element's move stays over 1.5 Å².

| T (K) | Enthalpy (meV/atom) | V (Å³/atom) | Mg order | Eu order | Lu order | Mean order | Mg move | Eu move | Lu move |
| --- | --- | --- | --- | --- | --- | --- | --- | --- | --- |
| 120 | 0.0 | 37.484 | 0.98 | 0.95 | 0.99 | 0.96 | 0.00 | 0.00 | 0.00 |
| 160 | 9.9 | 37.588 | 0.97 | 0.94 | 0.98 | 0.95 | 0.00 | 0.00 | 0.00 |
| 199 | 18.4 | 37.309 | 0.97 | 0.93 | 0.98 | 0.95 | 0.00 | 0.00 | 0.00 |
| 239 | 30.7 | 37.523 | 0.96 | 0.92 | 0.98 | 0.94 | 0.00 | 0.00 | 0.00 |
| 279 | 40.8 | 37.698 | 0.96 | 0.91 | 0.97 | 0.93 | 0.00 | 0.00 | 0.00 |
| 319 | 52.6 | 37.865 | 0.95 | 0.90 | 0.97 | 0.92 | 0.00 | 0.00 | 0.00 |
| 358 | 59.5 | 37.705 | 0.95 | 0.88 | 0.97 | 0.91 | 0.00 | 0.00 | 0.00 |
| 398 | 74.3 | 37.733 | 0.93 | 0.86 | 0.96 | 0.90 | 0.00 | 0.00 | 0.00 |
| 438 | 85.2 | 37.773 | 0.93 | 0.86 | 0.96 | 0.90 | 0.00 | 0.00 | 0.00 |
| 478 | 92.5 | 37.943 | 0.91 | 0.86 | 0.96 | 0.89 | 0.00 | 0.00 | 0.00 |
| 518 | 101.1 | 38.147 | 0.91 | 0.85 | 0.95 | 0.88 | 0.00 | 0.00 | 0.00 |
| 557 | 116.7 | 38.180 | 0.90 | 0.81 | 0.95 | 0.86 | 0.01 | 0.01 | 0.00 |
| 597 | 122.5 | 38.660 | 0.91 | 0.82 | 0.95 | 0.86 | 0.01 | 0.01 | 0.00 |
| 637 | 139.4 | 38.895 | 0.89 | 0.79 | 0.94 | 0.84 | 0.01 | 0.01 | 0.01 |
| 677 | 156.3 | 38.941 | 0.90 | 0.77 | 0.93 | 0.83 | 0.01 | 0.01 | 0.01 |
| 716 | 157.4 | 38.803 | 0.89 | 0.78 | 0.93 | 0.83 | 0.02 | 0.02 | 0.02 |
| 756 | 175.2 | 38.447 | 0.88 | 0.79 | 0.92 | 0.84 | 0.04 | 0.02 | 0.06 |
| 796 | 186.3 | 38.374 | 0.87 | 0.78 | 0.94 | 0.83 | 0.04 | 0.01 | 0.06 |
| 836 | 192.1 | 38.495 | 0.87 | 0.77 | 0.94 | 0.82 | 0.02 | 0.01 | 0.03 |
| 876 | 209.6 | 38.907 | 0.86 | 0.73 | 0.91 | 0.79 | 0.03 | 0.02 | 0.05 |
| 915 | 219.5 | 38.901 | 0.86 | 0.73 | 0.92 | 0.79 | 0.04 | 0.02 | 0.07 |
| 955 | 222.0 | 38.793 | 0.86 | 0.70 | 0.92 | 0.78 | 0.03 | 0.03 | 0.05 |
| 995 | 242.9 | 39.482 | 0.85 | 0.68 | 0.91 | 0.76 | 0.03 | 0.02 | 0.04 |
| 1035 | 249.3 | 39.387 | 0.83 | 0.66 | 0.88 | 0.74 | 0.03 | 0.03 | 0.04 |
| 1074 | 264.3 | 39.073 | 0.81 | 0.64 | 0.87 | 0.72 | 0.04 | 0.04 | 0.04 |
| 1114 | 271.8 | 39.242 | 0.81 | 0.66 | 0.89 | 0.74 | 0.04 | 0.04 | 0.06 |
| 1154 | 280.2 | 39.071 | 0.81 | 0.66 | 0.85 | 0.73 | 0.05 | 0.04 | 0.07 |
| 1194 | 299.3 | 39.431 | 0.80 | 0.63 | 0.85 | 0.71 | 0.04 | 0.04 | 0.05 |
| 1234 | 305.7 | 39.731 | 0.78 | 0.62 | 0.86 | 0.70 | 0.04 | 0.04 | 0.05 |
| 1273 | 318.2 | 39.662 | 0.78 | 0.62 | 0.87 | 0.70 | 0.05 | 0.04 | 0.10 |
| 1313 | 335.9 | 40.057 | 0.78 | 0.57 | 0.87 | 0.67 | 0.04 | 0.06 | 0.04 |
| 1353 | 341.8 | 40.023 | 0.77 | 0.53 | 0.85 | 0.64 | 0.07 | 0.09 | 0.08 |
| 1393 | 342.9 | 39.565 | 0.75 | 0.54 | 0.84 | 0.64 | 0.05 | 0.11 | 0.06 |
| 1433 | 369.8 | 40.668 | 0.74 | 0.48 | 0.84 | 0.60 | 0.09 | 0.17 | 0.07 |
| 1472 | 380.9 | 40.449 | 0.70 | 0.45 | 0.81 | 0.57 | 0.10 | 0.18 | 0.07 |
| 1512 | 411.4 | 40.680 | 0.66 | 0.41 | 0.79 | 0.53 | 0.25 | 0.23 | 0.12 |
| 1552 | 438.5 | 41.021 | 0.60 | 0.34 | 0.76 | 0.47 | 0.58 | 0.81 | 0.16 |
| 1592 | 476.9 | 41.688 | 0.43 | 0.14 | 0.72 | 0.32 | 2.17 | 3.31 | 0.22 |
| 1631 | 539.5 | 42.599 | 0.16 | 0.04 | 0.40 | 0.14 | 6.64 | 8.61 | 1.51 |
| 1671 | 546.3 | 42.323 | 0.05 | 0.00 | 0.19 | 0.05 | 12.57 | 13.40 | 3.56 |
| 1711 | 549.7 | 41.831 | 0.03 | 0.01 | 0.12 | 0.04 | 13.96 | 11.60 | 3.55 |
| 1751 | 559.6 | 42.307 | -0.01 | 0.01 | 0.09 | 0.02 | 14.00 | 12.06 | 6.33 |
| 1791 | 588.6 | 42.955 | -0.01 | 0.00 | 0.11 | 0.02 | 16.20 | 15.78 | 6.83 |
| 1830 | 609.6 | 43.570 | 0.02 | 0.00 | 0.12 | 0.03 | 17.31 | 18.72 | 7.67 |

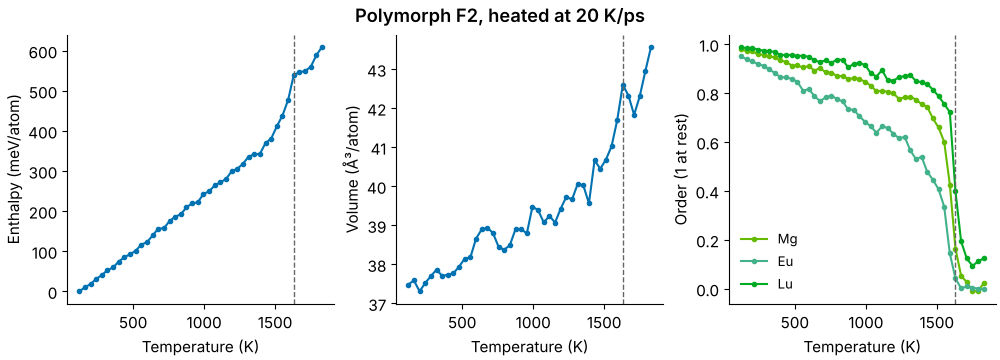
The enthalpy (from the first point), volume and each element's order as polymorph F2 is heated at 20 K/ps in the learned potential. The dashed line, at 1631 K, is where the order's mean over the atoms falls under 0.25 for good.

Heated at 20 K/ps, the crystal lost its order at about 1631 K and flowed from there. A perfect crystal with no surface superheats at this rate, so it would melt below where it flowed.

Another run, with the order's mean over the atoms, and the least move among the elements:

| T (K) | Enthalpy (meV/atom) | V (Å³/atom) | Mean order | Move |
| --- | --- | --- | --- | --- |
| 120 | 0.0 | 37.251 | 0.97 | 0.00 |
| 160 | 10.1 | 37.412 | 0.96 | 0.00 |
| 199 | 20.6 | 37.491 | 0.95 | 0.00 |
| 239 | 29.5 | 37.540 | 0.94 | 0.00 |
| 279 | 40.5 | 37.618 | 0.93 | 0.00 |
| 319 | 52.5 | 37.553 | 0.92 | 0.00 |
| 358 | 63.0 | 37.708 | 0.91 | 0.00 |
| 398 | 69.8 | 37.779 | 0.90 | 0.00 |
| 438 | 82.7 | 38.105 | 0.89 | 0.00 |
| 478 | 95.6 | 38.328 | 0.89 | 0.00 |
| 518 | 104.6 | 38.236 | 0.88 | 0.00 |
| 557 | 119.3 | 38.267 | 0.87 | 0.00 |
| 597 | 126.6 | 38.214 | 0.86 | 0.01 |
| 637 | 138.9 | 38.235 | 0.85 | 0.01 |
| 677 | 147.6 | 38.666 | 0.83 | 0.00 |
| 716 | 151.1 | 38.479 | 0.84 | 0.01 |
| 756 | 168.7 | 38.411 | 0.82 | 0.01 |
| 796 | 181.5 | 38.879 | 0.83 | 0.02 |
| 836 | 191.5 | 38.618 | 0.82 | 0.02 |
| 876 | 206.1 | 38.801 | 0.80 | 0.02 |
| 915 | 223.1 | 38.482 | 0.78 | 0.02 |
| 955 | 235.1 | 38.929 | 0.76 | 0.03 |
| 995 | 248.4 | 38.456 | 0.76 | 0.02 |
| 1035 | 254.6 | 38.931 | 0.75 | 0.02 |
| 1074 | 255.3 | 38.868 | 0.75 | 0.03 |
| 1114 | 268.4 | 39.308 | 0.74 | 0.03 |
| 1154 | 283.0 | 39.536 | 0.72 | 0.04 |
| 1194 | 301.0 | 39.713 | 0.71 | 0.05 |
| 1234 | 300.3 | 39.871 | 0.71 | 0.05 |
| 1273 | 331.9 | 40.280 | 0.68 | 0.05 |
| 1313 | 342.1 | 39.586 | 0.65 | 0.06 |
| 1353 | 353.9 | 39.487 | 0.63 | 0.09 |
| 1393 | 358.3 | 39.683 | 0.64 | 0.06 |
| 1433 | 361.5 | 40.076 | 0.63 | 0.11 |
| 1472 | 380.8 | 40.105 | 0.61 | 0.09 |
| 1512 | 401.1 | 40.324 | 0.59 | 0.09 |
| 1552 | 459.1 | 41.492 | 0.43 | 0.16 |
| 1592 | 496.0 | 41.347 | 0.22 | 0.77 |
| 1631 | 527.8 | 41.610 | 0.06 | 3.22 |
| 1671 | 564.0 | 43.025 | 0.04 | 6.62 |
| 1711 | 590.3 | 44.065 | 0.03 | 8.92 |
| 1751 | 608.3 | 43.865 | 0.03 | 6.11 |
| 1791 | 602.3 | 43.343 | 0.03 | 7.61 |

Another run, with the order's mean over the atoms, and the least move among the elements:

| T (K) | Enthalpy (meV/atom) | V (Å³/atom) | Mean order | Move |
| --- | --- | --- | --- | --- |
| 120 | 0.0 | 37.277 | 0.97 | 0.00 |
| 160 | 8.0 | 37.439 | 0.96 | 0.00 |
| 199 | 20.5 | 37.535 | 0.95 | 0.00 |
| 239 | 29.8 | 37.661 | 0.94 | 0.00 |
| 279 | 39.5 | 37.738 | 0.94 | 0.00 |
| 319 | 48.2 | 37.756 | 0.93 | 0.00 |
| 358 | 58.6 | 37.817 | 0.92 | 0.00 |
| 398 | 71.5 | 37.862 | 0.91 | 0.00 |
| 438 | 85.3 | 37.900 | 0.90 | 0.00 |
| 478 | 95.1 | 37.947 | 0.90 | 0.00 |
| 518 | 108.5 | 38.089 | 0.88 | 0.00 |
| 557 | 120.8 | 38.172 | 0.87 | 0.00 |
| 597 | 128.9 | 38.014 | 0.86 | 0.01 |
| 637 | 140.8 | 38.514 | 0.85 | 0.01 |
| 677 | 146.4 | 38.594 | 0.85 | 0.01 |
| 716 | 157.2 | 38.769 | 0.84 | 0.01 |
| 756 | 172.5 | 38.472 | 0.83 | 0.01 |
| 796 | 188.4 | 38.514 | 0.81 | 0.01 |
| 836 | 195.8 | 38.860 | 0.79 | 0.01 |
| 876 | 211.5 | 39.195 | 0.78 | 0.02 |
| 915 | 216.8 | 38.720 | 0.79 | 0.01 |
| 955 | 225.7 | 38.918 | 0.77 | 0.03 |
| 995 | 239.0 | 39.354 | 0.76 | 0.01 |
| 1035 | 256.9 | 39.309 | 0.75 | 0.03 |
| 1074 | 262.4 | 39.450 | 0.74 | 0.02 |
| 1114 | 272.8 | 39.431 | 0.72 | 0.04 |
| 1154 | 286.6 | 39.692 | 0.71 | 0.04 |
| 1194 | 303.2 | 39.828 | 0.71 | 0.05 |
| 1234 | 307.5 | 39.949 | 0.67 | 0.03 |
| 1273 | 331.5 | 40.025 | 0.65 | 0.02 |
| 1313 | 352.4 | 40.902 | 0.59 | 0.05 |
| 1353 | 342.1 | 40.115 | 0.64 | 0.03 |
| 1393 | 363.8 | 39.930 | 0.62 | 0.05 |
| 1433 | 380.5 | 40.130 | 0.62 | 0.10 |
| 1472 | 399.4 | 40.901 | 0.55 | 0.19 |
| 1512 | 418.2 | 40.870 | 0.53 | 0.10 |
| 1552 | 446.7 | 40.622 | 0.38 | 0.25 |
| 1592 | 506.4 | 42.060 | 0.26 | 0.42 |
| 1631 | 536.7 | 42.700 | 0.11 | 2.86 |
| 1671 | 552.9 | 42.329 | 0.03 | 7.39 |
| 1711 | 554.7 | 42.152 | 0.01 | 5.45 |
| 1751 | 583.4 | 42.388 | 0.01 | 5.83 |
| 1791 | 579.0 | 42.466 | 0.01 | 6.74 |
| 1830 | 594.0 | 42.483 | 0.03 | 6.93 |

Read in the same way, the runs give:

| Run | Order lost (K) | Flows (K) |
| --- | --- | --- |
| 1 | 1631 | 1631 |
| 2 | 1592 | 1631 |
| 3 | 1631 | 1631 |

Over 3 independent heating runs the order was lost at 1618 ± 20 K. That error is the runs' scatter, and leaves out the potential's own. It is the standard error of the mean, or half the step between rows if that is larger.

## The crystal beside its own melt

A second copy of the box was melted, and cooled to 1150 K. That melt and the crystal were each followed there for 8 ps at zero pressure. The enthalpy is from the crystal at rest. Errors are from five blocks, and are doubled, since blocks so short are correlated.

|  | Enthalpy (meV/atom) | V (Å³/atom) |
| --- | --- | --- |
| Crystal | 318.9 ± 6.3 | 39.440 ± 0.438 |
| Melt | 421.7 ± 4.0 | 40.624 ± 0.194 |

So the heat of melting at that temperature is 421.7 − 318.9 = 103 ± 7 meV per atom, and the volume changes by 40.624/39.440 − 1 = 3%. A melt that is thick at that temperature may not have had time to settle, which those errors leave out.

A surface takes away the barrier to melting, so such a melt was stacked on a slab of the crystal 73.1 Å thick, cut across the c axis where that leaves the least dipole. That gave 810 atoms, 112.3 Å long, with two interfaces of 289 Å². Copies settled for 4 ps at each temperature and then ran for 40 ps at zero pressure. Melting takes up heat and freezing gives it out, so the enthalpy shows which side grows. The table has it in meV per atom, from the mean of each run's first three values.

| Time (ps) | 940 K | 1050 K | 1170 K | 1290 K | 1400 K | 1520 K |
| --- | --- | --- | --- | --- | --- | --- |
| 1 | 2.5 | -2.6 | 4.5 | -4.4 | 1.3 | -12.0 |
| 3 | 0.0 | 1.9 | -0.8 | -1.4 | -5.5 | 2.3 |
| 5 | -2.5 | 0.8 | -3.8 | 5.7 | 4.3 | 9.7 |
| 7 | 1.4 | -0.7 | -7.6 | 14.2 | 5.5 | 17.9 |
| 9 | 3.4 | -8.9 | -0.1 | 10.4 | -6.8 | 17.4 |
| 11 | 4.7 | 4.3 | 4.7 | 6.4 | 7.2 | 28.8 |
| 13 | 7.2 | 2.2 | 4.5 | 11.9 | 8.7 | 34.6 |
| 15 | 6.3 | 5.8 | -4.2 | 11.2 | 3.3 | 40.5 |
| 17 | 0.2 | 4.7 | 5.0 | 8.5 | -2.4 | 40.4 |
| 19 | 2.7 | 0.9 | 4.8 | 12.9 | 11.6 | 41.9 |
| 21 | 2.5 | -3.6 | 0.8 | 10.1 | 8.3 | 44.7 |
| 23 | 3.2 | 7.3 | 0.7 | 15.0 | 14.8 | 42.5 |
| 25 | -5.1 | 7.9 | -0.8 | 17.5 | 13.9 | 38.8 |
| 27 | -0.2 | 5.2 | 4.0 | 6.9 | 20.1 | 40.5 |
| 29 | 3.0 | 9.7 | 3.0 | 12.2 | 17.3 | 45.1 |
| 31 | 4.3 | 3.2 | 9.3 | 14.9 | 19.6 | 53.9 |
| 33 | 4.2 | 1.4 | 8.5 | 12.6 | 17.9 | 53.0 |
| 35 | -2.6 | 1.6 | 8.4 | 16.3 | 21.6 | 43.1 |
| 37 | -0.2 | 7.5 | 7.9 | 15.5 | 33.4 | 45.9 |
| 39 | 1.0 | 9.1 | 3.2 | 13.0 | 30.2 | 52.7 |

The mean of the last three values, over the heat of melting of 103 meV per atom, is the run's rise, which is about the share of the box that melted between those times. It misses what melted sooner, so it can be small in a hot run whose slab has gone. Its error is from the scatter between successive values, taken 1.6 times since they are correlated. The table also gives the share of each element's atoms in the slab that ended within 1.5 Å of where they began, and the share of the melt's atoms within 0.7 Å of the crystal's lattice, carried on beyond its faces, at the start and at the end. A run melts if its rise is over 6% and over twice its error. If instead no element kept 30% of its places, its slab counts as gone, by melting while it settled, provided that a colder run melted. Otherwise it has only left its places, as sliding would do too. It grows if half the melt ends on the lattice, or if the enthalpy fell by 6% and the share on the lattice rose by 10 points, since a cold melt also gives out heat by relaxing.

| T (K) | Rise (%) | Mg kept (%) | Eu kept (%) | Lu kept (%) | Melt on the lattice (%) | Verdict |
| --- | --- | --- | --- | --- | --- | --- |
| 940 | -1 ± 3 | 96 | 91 | 100 | 1 to 4 | steady |
| 1050 | 6 ± 5 | 84 | 69 | 100 | 1 to 1 | steady |
| 1170 | 6 ± 4 | 74 | 62 | 97 | 1 to 2 | steady |
| 1290 | 15 ± 4 | 81 | 60 | 99 | 2 to 3 | melts |
| 1400 | 28 ± 6 | 18 | 19 | 30 | 1 to 1 | melts |
| 1520 | 46 ± 5 | 0 | 0 | 0 | 2 to 2 | melts |

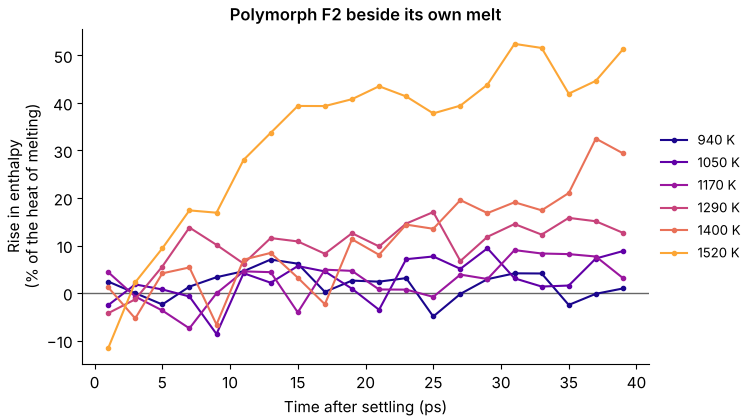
The enthalpy of a box of polymorph F2 and its melt against time, at 6 temperatures, from each run's start and as a share of the heat of melting. A rising line is melting, and a falling one is growth or a relaxing melt. A level line is a slab that neither melts nor grows, or one that has already gone.

Beside its own melt it melted from 1290 K, and at 1170 K did not clearly melt in 40 ps. It was never seen to grow, so the melting point may be well below 1290 K, and below runs in which the slab stood. A complex crystal grows far more slowly than it melts, and a slab this thin can melt a little below the bulk. This is melting to a liquid of the same composition, and a real sample may first split into other compounds, which takes longer than any of these runs.

## Runs at fixed temperatures

Independent runs began from the crystal at rest. Each settled for 10 ps and was measured for 20 ps at zero pressure, and then ran for 20 ps in its mean cell with a weak thermostat, so that the vibrations are undisturbed. The temperatures were chosen from the runs above. The enthalpy is measured from the crystal at rest, and errors are from five blocks.

| T set (K) | T found (K) | Enthalpy (meV/atom) | V (Å³/atom) | a (Å) | b (Å) | c (Å) | α (°) | β (°) | γ (°) |
| --- | --- | --- | --- | --- | --- | --- | --- | --- | --- |
| 300 | 290 | 76.0 ± 0.3 | 37.714 ± 0.027 | 5.597 ± 0.007 | 5.837 ± 0.004 | 34.744 ± 0.064 | 90.06 ± 0.06 | 94.48 ± 0.07 | 90.05 ± 0.09 |
| 500 | 497 | 131.8 ± 0.5 | 38.243 ± 0.069 | 5.622 ± 0.008 | 5.821 ± 0.003 | 35.182 ± 0.053 | 89.76 ± 0.10 | 94.74 ± 0.16 | 89.84 ± 0.10 |
| 700 | 699 | 187.5 ± 0.3 | 38.601 ± 0.091 | 5.652 ± 0.006 | 5.872 ± 0.008 | 35.005 ± 0.070 | 90.18 ± 0.12 | 94.50 ± 0.14 | 89.94 ± 0.11 |
| 875 | 880 | 240.5 ± 0.7 | 38.888 ± 0.114 | 5.655 ± 0.019 | 5.750 ± 0.022 | 35.976 ± 0.109 | 90.10 ± 0.11 | 94.17 ± 0.21 | 90.17 ± 0.25 |
| 1075 | 1082 | 298.6 ± 2.9 | 39.159 ± 0.120 | 5.701 ± 0.009 | 5.775 ± 0.018 | 35.803 ± 0.054 | 89.95 ± 0.26 | 94.59 ± 0.08 | 90.53 ± 0.25 |

A run that is still changing shows a drift. These are successive tenths of each measured stretch, as the enthalpy in meV per atom and V in Å³ per atom.

| Tenth | 300 K | 500 K | 700 K | 875 K | 1075 K |
| --- | --- | --- | --- | --- | --- |
| 1 | 76.4, 37.605 | 131.5, 38.169 | 187.2, 38.745 | 233.3, 38.912 | 299.0, 39.816 |
| 2 | 76.6, 37.634 | 130.8, 38.097 | 186.3, 38.474 | 243.7, 38.983 | 295.0, 39.426 |
| 3 | 75.3, 37.698 | 132.8, 38.014 | 190.1, 38.347 | 240.7, 38.709 | 300.2, 39.038 |
| 4 | 76.6, 37.786 | 134.8, 38.088 | 185.0, 38.475 | 239.1, 38.208 | 288.0, 38.939 |
| 5 | 78.1, 37.801 | 131.0, 38.401 | 190.4, 38.388 | 233.2, 38.714 | 300.2, 39.193 |
| 6 | 74.7, 37.659 | 131.2, 38.443 | 186.1, 38.485 | 248.4, 39.292 | 314.3, 39.114 |
| 7 | 72.9, 37.596 | 129.7, 38.324 | 184.7, 38.911 | 241.5, 38.876 | 303.3, 39.255 |
| 8 | 76.5, 37.800 | 133.2, 38.402 | 190.8, 38.925 | 239.7, 38.923 | 303.5, 38.696 |
| 9 | 75.5, 37.763 | 132.7, 38.191 | 182.6, 38.845 | 241.1, 39.270 | 302.9, 39.022 |
| 10 | 77.3, 37.802 | 130.5, 38.306 | 191.8, 38.415 | 244.8, 38.998 | 279.7, 39.087 |

Straight lines were put through the runs at 300, 500, 700, 875 and 1075 K. They take the two coldest runs, and further ones for as long as the framework stands, no element diffuses and the relaxed frame stays within 3 meV per atom of the coldest's (below). A line's slope is Σ (T − T̄) y / Σ (T − T̄)², where T is the temperature found and Σ (T − T̄)² = 387093 K². With y = ln V, the volume's expansion is 18.119/387093 = 47 ± 4 × 10⁻⁶/K. The same for a, b and c gives 22 ± 3, -17 ± 12 and 42 ± 14 × 10⁻⁶/K. With y the enthalpy in meV, the heat capacity is 108984/387093 = 0.2815 meV/K per atom, or 3.27 ± 0.04 k. The errors are from the blocks' errors, or from the points' scatter about the line where that is larger. These are means over that range with classical nuclei, and a classical harmonic crystal has exactly 3 k.

## Whether it survives

The last frame of each run was relaxed at 0 K, cell and all. A crystal that only vibrated returns to its starting energy, one that gathered defects ends above it, and an end below it is a lower structure or distortion that this box can hold. The framework counts as standing if the order's mean over the atoms is over 0.2 and some element's is over 0.3.

| T (K) | Mg order | Eu order | Lu order | Mean order | Relaxed energy (meV/atom) | Relaxed V (Å³/atom) | Atoms off their sites |
| --- | --- | --- | --- | --- | --- | --- | --- |
| 300 | 0.96 | 0.91 | 0.97 | 0.93 | 0.0 | 37.123 | 0 |
| 500 | 0.92 | 0.84 | 0.96 | 0.88 | 0.0 | 37.127 | 0 |
| 700 | 0.88 | 0.78 | 0.94 | 0.83 | 0.0 | 37.133 | 0 |
| 875 | 0.86 | 0.74 | 0.92 | 0.80 | 0.0 | 37.109 | 0 |
| 1075 | 0.81 | 0.69 | 0.89 | 0.75 | 0.0 | 37.118 | 54 Lu |

The framework stood for 50 ps at 300, 500, 700, 875 and 1075 K. Relaxed at 0 K, the last frame from 300, 500, 700 and 875 K returned to the starting structure. That from 1075 K ended level with the starting structure, with 54 atoms more than 0.7 Å from any starting site of their element. No element's own diffusion was resolved while the framework stood.

## Thermal motion

The atoms' paths were followed over the last 40 ps of each run.

The mean squared displacement of Mg, in Å²:

| Time (ps) | 300 K | 500 K | 700 K | 875 K | 1075 K |
| --- | --- | --- | --- | --- | --- |
| 0.05 | 0.063 | 0.106 | 0.154 | 0.197 | 0.238 |
| 0.10 | 0.131 | 0.224 | 0.331 | 0.423 | 0.523 |
| 0.15 | 0.099 | 0.180 | 0.280 | 0.365 | 0.481 |
| 0.26 | 0.126 | 0.215 | 0.309 | 0.414 | 0.537 |
| 0.46 | 0.133 | 0.238 | 0.355 | 0.495 | 0.675 |
| 0.77 | 0.134 | 0.242 | 0.349 | 0.488 | 0.712 |
| 1.33 | 0.106 | 0.206 | 0.318 | 0.460 | 0.689 |
| 2.29 | 0.122 | 0.216 | 0.329 | 0.450 | 0.628 |
| 3.98 | 0.114 | 0.214 | 0.316 | 0.475 | 0.664 |
| 6.02 | 0.123 | 0.224 | 0.329 | 0.498 | 0.686 |
| 8.01 | 0.116 | 0.223 | 0.329 | 0.488 | 0.673 |
| 10.00 | 0.119 | 0.221 | 0.317 | 0.487 | 0.683 |
| 11.98 | 0.123 | 0.210 | 0.330 | 0.500 | 0.657 |
| 13.97 | 0.119 | 0.220 | 0.325 | 0.500 | 0.666 |
| 16.01 | 0.125 | 0.200 | 0.334 | 0.506 | 0.650 |

The mean squared displacement of Eu, in Å²:

| Time (ps) | 300 K | 500 K | 700 K | 875 K | 1075 K |
| --- | --- | --- | --- | --- | --- |
| 0.05 | 0.012 | 0.021 | 0.029 | 0.037 | 0.044 |
| 0.10 | 0.044 | 0.078 | 0.106 | 0.134 | 0.162 |
| 0.15 | 0.086 | 0.152 | 0.208 | 0.263 | 0.320 |
| 0.26 | 0.156 | 0.282 | 0.390 | 0.497 | 0.611 |
| 0.46 | 0.150 | 0.292 | 0.414 | 0.541 | 0.713 |
| 0.77 | 0.129 | 0.260 | 0.347 | 0.448 | 0.626 |
| 1.33 | 0.114 | 0.217 | 0.305 | 0.428 | 0.593 |
| 2.29 | 0.113 | 0.235 | 0.324 | 0.414 | 0.557 |
| 3.98 | 0.112 | 0.234 | 0.327 | 0.444 | 0.595 |
| 6.02 | 0.129 | 0.240 | 0.325 | 0.447 | 0.587 |
| 8.01 | 0.109 | 0.226 | 0.338 | 0.441 | 0.575 |
| 10.00 | 0.120 | 0.231 | 0.331 | 0.433 | 0.565 |
| 11.98 | 0.120 | 0.232 | 0.335 | 0.429 | 0.573 |
| 13.97 | 0.127 | 0.224 | 0.328 | 0.438 | 0.571 |
| 16.01 | 0.123 | 0.228 | 0.333 | 0.447 | 0.578 |

The mean squared displacement of Lu, in Å²:

| Time (ps) | 300 K | 500 K | 700 K | 875 K | 1075 K |
| --- | --- | --- | --- | --- | --- |
| 0.05 | 0.010 | 0.018 | 0.025 | 0.032 | 0.041 |
| 0.10 | 0.035 | 0.060 | 0.085 | 0.109 | 0.141 |
| 0.15 | 0.061 | 0.106 | 0.152 | 0.199 | 0.260 |
| 0.26 | 0.085 | 0.154 | 0.221 | 0.317 | 0.428 |
| 0.46 | 0.076 | 0.145 | 0.200 | 0.373 | 0.520 |
| 0.77 | 0.079 | 0.133 | 0.183 | 0.400 | 0.598 |
| 1.33 | 0.067 | 0.119 | 0.164 | 0.367 | 0.589 |
| 2.29 | 0.064 | 0.123 | 0.180 | 0.337 | 0.472 |
| 3.98 | 0.060 | 0.133 | 0.171 | 0.388 | 0.551 |
| 6.02 | 0.066 | 0.126 | 0.176 | 0.401 | 0.550 |
| 8.01 | 0.066 | 0.127 | 0.170 | 0.410 | 0.542 |
| 10.00 | 0.065 | 0.133 | 0.180 | 0.407 | 0.543 |
| 11.98 | 0.072 | 0.124 | 0.179 | 0.437 | 0.574 |
| 13.97 | 0.070 | 0.128 | 0.176 | 0.408 | 0.575 |
| 16.01 | 0.072 | 0.120 | 0.181 | 0.462 | 0.549 |

U is the variance of an atom's position along one direction, for the atoms that kept to one site, with their mean position over each picosecond within 1 Å of it, and B = 8π²U is the thermal factor that diffraction would measure. Their errors are from the scatter among copies of one site, and from how far the run was off its temperature, and are doubled, since the copies don't move independently. The counts and the furthest move compare an atom's mean position in the last picosecond with that in the first, so they leave out vibration and fast turning. D is a sixth of the slope of the mean squared displacement, between a tenth and four tenths of the run. It is resolved if it's over three times its error, from resampling the atoms, and ten atoms went beyond 2 Å, or if it's over twice its error and five went beyond 6 Å. The element then diffuses if two went beyond 6 Å, and otherwise D is an upper limit. Short of that, it changes place if any atom went beyond 2 Å, and strays if over a quarter of its atoms didn't keep to one site. Otherwise it vibrates, off its site if half its atoms ended over 0.5 Å from any.

| T (K) | Element | Atoms | Kept one site | Median from a site (Å) | U (Å²) | B (Å²) | Over 2 Å | Over 6 Å | Furthest (Å) | D (cm²/s) | Verdict |
| --- | --- | --- | --- | --- | --- | --- | --- | --- | --- | --- | --- |
| 300 | Mg | 54 | 54 | 0.04 | 0.0199 ± 0.0014 | 1.57 ± 0.11 | 0 | 0 | 0.1 | not resolved | vibrates |
| 300 | Eu | 162 | 162 | 0.05 | 0.0203 ± 0.0014 | 1.60 ± 0.11 | 0 | 0 | 0.1 | not resolved | vibrates |
| 300 | Lu | 54 | 54 | 0.03 | 0.0114 ± 0.0008 | 0.90 ± 0.06 | 0 | 0 | 0.1 | not resolved | vibrates |
| 500 | Mg | 54 | 54 | 0.06 | 0.0360 ± 0.0010 | 2.84 ± 0.08 | 0 | 0 | 0.2 | not resolved | vibrates |
| 500 | Eu | 162 | 162 | 0.08 | 0.0390 ± 0.0007 | 3.08 ± 0.05 | 0 | 0 | 0.4 | not resolved | vibrates |
| 500 | Lu | 54 | 54 | 0.05 | 0.0208 ± 0.0004 | 1.65 ± 0.03 | 0 | 0 | 0.2 | not resolved | vibrates |
| 700 | Mg | 54 | 54 | 0.10 | 0.0541 ± 0.0013 | 4.28 ± 0.10 | 0 | 0 | 0.3 | not resolved | vibrates |
| 700 | Eu | 162 | 162 | 0.12 | 0.0546 ± 0.0007 | 4.31 ± 0.05 | 0 | 0 | 0.4 | not resolved | vibrates |
| 700 | Lu | 54 | 54 | 0.09 | 0.0292 ± 0.0005 | 2.31 ± 0.04 | 0 | 0 | 0.3 | not resolved | vibrates |
| 875 | Mg | 54 | 54 | 0.22 | 0.0809 ± 0.0019 | 6.39 ± 0.15 | 0 | 0 | 0.5 | not resolved | vibrates |
| 875 | Eu | 162 | 162 | 0.16 | 0.0724 ± 0.0010 | 5.72 ± 0.08 | 0 | 0 | 0.5 | not resolved | vibrates |
| 875 | Lu | 54 | 54 | 0.27 | 0.0664 ± 0.0013 | 5.25 ± 0.10 | 0 | 0 | 0.6 | not resolved | vibrates |
| 1075 | Mg | 54 | 51 | 0.41 | 0.1115 ± 0.0023 | 8.80 ± 0.18 | 0 | 0 | 0.7 | not resolved | vibrates |
| 1075 | Eu | 162 | 162 | 0.18 | 0.0970 ± 0.0016 | 7.66 ± 0.13 | 0 | 0 | 0.6 | not resolved | vibrates |
| 1075 | Lu | 54 | 43 | 0.65 | 0.0905 ± 0.0022 | 7.15 ± 0.18 | 0 | 0 | 0.9 | not resolved | vibrates off its site |

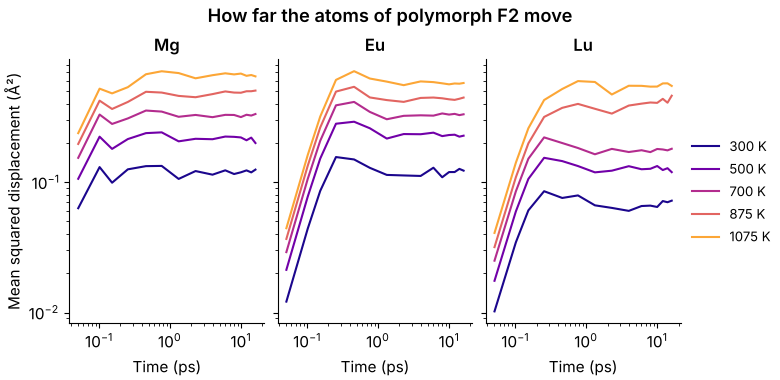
Each element's mean squared displacement against time in polymorph F2, with no defects put in. A level line is bounded motion, such as vibration or a group's turning, and one that keeps rising is hopping, diffusion or the sliding of layers or chains.

## Radial distributions

g(r) is the density of one element's atoms at a distance r from another's, over their mean density. It was gathered in the mean cell in steps of 0.05 Å, and is printed in steps of 0.1 Å from the first that isn't empty.

At 300 K:

| r (Å) | Mg–Mg | Mg–Eu | Mg–Lu | Eu–Eu | Eu–Lu | Lu–Lu |
| --- | --- | --- | --- | --- | --- | --- |
| 2.95 | 0.01 | 0 | 0.13 | 0 | 0 | 0 |
| 3.05 | 0.06 | 0.04 | 1.53 | 0 | 0 | 0.08 |
| 3.15 | 0.22 | 0.29 | 6.62 | 0 | 0 | 1.49 |
| 3.25 | 0.53 | 1.32 | 12.97 | 0 | 0 | 10.50 |
| 3.35 | 1.65 | 3.28 | 12.93 | 0 | 0.02 | 28.24 |
| 3.45 | 3.00 | 4.77 | 7.65 | 0.02 | 0.08 | 32.11 |
| 3.55 | 3.62 | 4.58 | 2.64 | 0.15 | 0.29 | 19.38 |
| 3.65 | 3.64 | 3.28 | 0.76 | 0.80 | 0.58 | 7.13 |
| 3.75 | 3.30 | 1.89 | 0.14 | 2.52 | 0.66 | 2.00 |
| 3.85 | 2.96 | 0.94 | 0.03 | 5.18 | 0.48 | 0.43 |
| 3.95 | 2.10 | 0.50 | 0 | 7.17 | 0.19 | 0.08 |
| 4.05 | 2.11 | 0.24 | 0 | 6.91 | 0.06 | 0.01 |
| 4.15 | 1.94 | 0.09 | 0 | 5.02 | 0.02 | 0.04 |
| 4.25 | 1.87 | 0.05 | 0 | 2.77 | 0 | 0.22 |
| 4.35 | 2.02 | 0.06 | 0.01 | 1.24 | 0 | 0.52 |
| 4.45 | 2.44 | 0.08 | 0.08 | 0.46 | 0 | 1.58 |
| 4.55 | 2.34 | 0.19 | 0.29 | 0.12 | 0 | 3.40 |
| 4.65 | 2.02 | 0.29 | 0.77 | 0.03 | 0 | 4.15 |
| 4.75 | 1.09 | 0.42 | 1.45 | 0.01 | 0.01 | 3.32 |
| 4.85 | 0.51 | 0.51 | 2.03 | 0 | 0.03 | 2.67 |
| 4.95 | 0.12 | 0.48 | 1.83 | 0.01 | 0.11 | 2.68 |
| 5.05 | 0.08 | 0.35 | 1.13 | 0.04 | 0.29 | 2.04 |
| 5.15 | 0.10 | 0.23 | 0.56 | 0.11 | 0.48 | 1.02 |
| 5.25 | 0.34 | 0.12 | 0.20 | 0.25 | 0.56 | 0.43 |
| 5.35 | 0.82 | 0.05 | 0.13 | 0.53 | 0.50 | 0.65 |
| 5.45 | 1.80 | 0.02 | 0.47 | 0.95 | 0.34 | 1.83 |
| 5.55 | 2.79 | 0.01 | 1.33 | 1.35 | 0.33 | 3.08 |
| 5.65 | 3.46 | 0.01 | 2.81 | 1.57 | 0.43 | 4.34 |
| 5.75 | 2.90 | 0.04 | 4.25 | 1.56 | 0.54 | 5.67 |
| 5.85 | 2.57 | 0.13 | 4.70 | 1.27 | 0.57 | 5.93 |
| 5.95 | 1.80 | 0.34 | 4.09 | 0.88 | 0.56 | 5.74 |

At 500 K:

| r (Å) | Mg–Mg | Mg–Eu | Mg–Lu | Eu–Eu | Eu–Lu | Lu–Lu |
| --- | --- | --- | --- | --- | --- | --- |
| 2.85 | 0.03 | 0 | 0.09 | 0 | 0 | 0 |
| 2.95 | 0.05 | 0.02 | 0.63 | 0 | 0 | 0.04 |
| 3.05 | 0.17 | 0.13 | 3.02 | 0 | 0 | 0.64 |
| 3.15 | 0.45 | 0.59 | 7.36 | 0 | 0 | 4.14 |
| 3.25 | 1.01 | 1.67 | 10.16 | 0 | 0.01 | 13.03 |
| 3.35 | 1.85 | 3.14 | 10.31 | 0.03 | 0.03 | 23.13 |
| 3.45 | 2.58 | 3.89 | 7.04 | 0.14 | 0.11 | 25.03 |
| 3.55 | 3.18 | 3.94 | 4.09 | 0.53 | 0.31 | 18.38 |
| 3.65 | 3.05 | 3.06 | 1.72 | 1.43 | 0.43 | 9.81 |
| 3.75 | 3.49 | 2.10 | 0.83 | 2.98 | 0.47 | 4.77 |
| 3.85 | 2.57 | 1.29 | 0.29 | 4.64 | 0.43 | 1.97 |
| 3.95 | 2.54 | 0.73 | 0.11 | 5.63 | 0.28 | 0.79 |
| 4.05 | 2.23 | 0.43 | 0.04 | 5.50 | 0.16 | 0.39 |
| 4.15 | 2.09 | 0.21 | 0.01 | 4.58 | 0.09 | 0.41 |
| 4.25 | 2.31 | 0.15 | 0.03 | 3.20 | 0.03 | 0.62 |
| 4.35 | 2.20 | 0.12 | 0.06 | 1.98 | 0.01 | 1.26 |
| 4.45 | 2.27 | 0.11 | 0.18 | 1.08 | 0 | 2.27 |
| 4.55 | 2.04 | 0.18 | 0.32 | 0.45 | 0 | 2.89 |
| 4.65 | 1.66 | 0.23 | 0.66 | 0.23 | 0.01 | 2.98 |
| 4.75 | 1.18 | 0.32 | 1.17 | 0.12 | 0.03 | 2.71 |
| 4.85 | 0.68 | 0.35 | 1.36 | 0.05 | 0.07 | 2.33 |
| 4.95 | 0.39 | 0.39 | 1.51 | 0.07 | 0.13 | 2.19 |
| 5.05 | 0.28 | 0.34 | 1.27 | 0.11 | 0.22 | 1.86 |
| 5.15 | 0.32 | 0.27 | 0.91 | 0.21 | 0.35 | 1.57 |
| 5.25 | 0.63 | 0.22 | 0.61 | 0.36 | 0.42 | 1.14 |
| 5.35 | 1.06 | 0.13 | 0.58 | 0.56 | 0.48 | 1.24 |
| 5.45 | 1.88 | 0.08 | 0.84 | 0.81 | 0.44 | 2.10 |
| 5.55 | 2.42 | 0.05 | 1.57 | 1.10 | 0.43 | 3.01 |
| 5.65 | 2.78 | 0.04 | 2.45 | 1.31 | 0.49 | 4.18 |
| 5.75 | 2.66 | 0.11 | 3.27 | 1.29 | 0.51 | 5.27 |
| 5.85 | 2.22 | 0.20 | 3.77 | 1.15 | 0.52 | 5.60 |
| 5.95 | 1.95 | 0.36 | 3.76 | 0.92 | 0.57 | 4.73 |

At 700 K:

| r (Å) | Mg–Mg | Mg–Eu | Mg–Lu | Eu–Eu | Eu–Lu | Lu–Lu |
| --- | --- | --- | --- | --- | --- | --- |
| 2.75 | 0.02 | 0.01 | 0.04 | 0 | 0 | 0 |
| 2.85 | 0 | 0.01 | 0.18 | 0 | 0 | 0 |
| 2.95 | 0.19 | 0.06 | 1.15 | 0 | 0 | 0.31 |
| 3.05 | 0.32 | 0.34 | 3.45 | 0 | 0 | 1.62 |
| 3.15 | 0.79 | 0.78 | 6.75 | 0 | 0 | 6.31 |
| 3.25 | 1.36 | 1.72 | 8.92 | 0.01 | 0.01 | 13.07 |
| 3.35 | 1.95 | 2.79 | 8.73 | 0.08 | 0.06 | 19.65 |
| 3.45 | 2.34 | 3.44 | 6.81 | 0.36 | 0.18 | 21.26 |
| 3.55 | 2.96 | 3.33 | 4.44 | 0.94 | 0.30 | 17.79 |
| 3.65 | 2.98 | 2.97 | 2.67 | 1.87 | 0.40 | 11.32 |
| 3.75 | 2.88 | 2.18 | 1.36 | 3.11 | 0.42 | 5.85 |
| 3.85 | 2.42 | 1.45 | 0.66 | 4.25 | 0.37 | 2.93 |
| 3.95 | 2.38 | 0.97 | 0.29 | 4.82 | 0.28 | 1.54 |
| 4.05 | 1.90 | 0.65 | 0.09 | 4.75 | 0.17 | 0.74 |
| 4.15 | 2.08 | 0.38 | 0.07 | 4.03 | 0.10 | 0.55 |
| 4.25 | 2.06 | 0.25 | 0.09 | 3.20 | 0.05 | 0.78 |
| 4.35 | 1.97 | 0.19 | 0.14 | 2.21 | 0.02 | 1.21 |
| 4.45 | 2.21 | 0.20 | 0.30 | 1.37 | 0.01 | 1.71 |
| 4.55 | 2.07 | 0.21 | 0.48 | 0.83 | 0.01 | 2.30 |
| 4.65 | 1.69 | 0.24 | 0.68 | 0.46 | 0.03 | 2.64 |
| 4.75 | 1.48 | 0.28 | 0.98 | 0.25 | 0.05 | 3.06 |
| 4.85 | 0.91 | 0.32 | 1.27 | 0.17 | 0.10 | 2.77 |
| 4.95 | 0.75 | 0.30 | 1.24 | 0.15 | 0.13 | 2.24 |
| 5.05 | 0.57 | 0.31 | 1.03 | 0.19 | 0.24 | 1.96 |
| 5.15 | 0.62 | 0.25 | 0.94 | 0.28 | 0.30 | 1.53 |
| 5.25 | 0.79 | 0.19 | 0.77 | 0.43 | 0.39 | 1.35 |
| 5.35 | 1.04 | 0.14 | 0.78 | 0.57 | 0.42 | 1.46 |
| 5.45 | 1.43 | 0.13 | 1.06 | 0.75 | 0.44 | 2.05 |
| 5.55 | 1.88 | 0.11 | 1.71 | 0.95 | 0.44 | 2.83 |
| 5.65 | 2.22 | 0.12 | 2.45 | 1.05 | 0.43 | 3.82 |
| 5.75 | 2.27 | 0.18 | 3.02 | 1.09 | 0.51 | 4.55 |
| 5.85 | 2.19 | 0.30 | 3.42 | 1.04 | 0.58 | 4.92 |
| 5.95 | 2.03 | 0.48 | 3.43 | 0.87 | 0.59 | 4.91 |

At 875 K:

| r (Å) | Mg–Mg | Mg–Eu | Mg–Lu | Eu–Eu | Eu–Lu | Lu–Lu |
| --- | --- | --- | --- | --- | --- | --- |
| 2.65 | 0 | 0 | 0.01 | 0 | 0 | 0 |
| 2.75 | 0 | 0 | 0.20 | 0 | 0 | 0.03 |
| 2.85 | 0.09 | 0.03 | 0.83 | 0 | 0 | 0.14 |
| 2.95 | 0.31 | 0.10 | 2.10 | 0 | 0 | 0.77 |
| 3.05 | 0.32 | 0.40 | 4.46 | 0 | 0 | 2.82 |
| 3.15 | 0.79 | 0.98 | 6.17 | 0.02 | 0.01 | 6.74 |
| 3.25 | 1.22 | 1.88 | 7.49 | 0.06 | 0.03 | 12.58 |
| 3.35 | 1.43 | 2.75 | 7.14 | 0.23 | 0.07 | 15.97 |
| 3.45 | 2.11 | 3.20 | 5.53 | 0.57 | 0.12 | 16.15 |
| 3.55 | 2.27 | 3.18 | 4.18 | 1.22 | 0.24 | 13.53 |
| 3.65 | 2.64 | 2.75 | 3.11 | 2.09 | 0.28 | 10.81 |
| 3.75 | 3.10 | 2.09 | 1.87 | 3.20 | 0.31 | 8.00 |
| 3.85 | 3.19 | 1.57 | 1.18 | 3.93 | 0.34 | 6.08 |
| 3.95 | 3.22 | 1.04 | 0.60 | 4.27 | 0.26 | 4.55 |
| 4.05 | 3.02 | 0.72 | 0.34 | 4.36 | 0.21 | 3.60 |
| 4.15 | 2.91 | 0.42 | 0.21 | 3.77 | 0.16 | 3.10 |
| 4.25 | 2.75 | 0.24 | 0.16 | 3.07 | 0.11 | 2.45 |
| 4.35 | 2.57 | 0.19 | 0.14 | 2.23 | 0.07 | 2.26 |
| 4.45 | 2.16 | 0.16 | 0.13 | 1.56 | 0.05 | 1.95 |
| 4.55 | 1.67 | 0.17 | 0.25 | 0.99 | 0.04 | 1.79 |
| 4.65 | 1.23 | 0.22 | 0.32 | 0.61 | 0.03 | 1.46 |
| 4.75 | 0.95 | 0.21 | 0.46 | 0.40 | 0.04 | 1.31 |
| 4.85 | 0.57 | 0.25 | 0.65 | 0.28 | 0.06 | 1.16 |
| 4.95 | 0.58 | 0.27 | 0.86 | 0.24 | 0.12 | 1.08 |
| 5.05 | 0.61 | 0.29 | 1.05 | 0.28 | 0.16 | 1.25 |
| 5.15 | 0.92 | 0.26 | 1.20 | 0.34 | 0.22 | 1.57 |
| 5.25 | 1.12 | 0.22 | 1.48 | 0.48 | 0.34 | 1.98 |
| 5.35 | 1.39 | 0.20 | 1.61 | 0.62 | 0.42 | 2.60 |
| 5.45 | 1.58 | 0.17 | 1.73 | 0.78 | 0.50 | 3.50 |
| 5.55 | 2.07 | 0.16 | 1.71 | 0.88 | 0.52 | 3.56 |
| 5.65 | 2.04 | 0.16 | 1.87 | 0.98 | 0.51 | 4.07 |
| 5.75 | 2.01 | 0.21 | 2.11 | 1.00 | 0.50 | 3.93 |
| 5.85 | 1.80 | 0.31 | 2.24 | 0.96 | 0.47 | 3.59 |
| 5.95 | 1.60 | 0.48 | 2.44 | 0.87 | 0.44 | 3.48 |

At 1075 K:

| r (Å) | Mg–Mg | Mg–Eu | Mg–Lu | Eu–Eu | Eu–Lu | Lu–Lu |
| --- | --- | --- | --- | --- | --- | --- |
| 2.65 | 0.02 | 0 | 0.02 | 0 | 0 | 0 |
| 2.75 | 0.03 | 0.01 | 0.16 | 0 | 0 | 0.03 |
| 2.85 | 0.17 | 0.04 | 1.13 | 0 | 0 | 0.26 |
| 2.95 | 0.38 | 0.22 | 2.29 | 0 | 0 | 1.30 |
| 3.05 | 0.52 | 0.60 | 4.37 | 0.01 | 0.01 | 3.59 |
| 3.15 | 1.03 | 1.18 | 6.08 | 0.06 | 0.02 | 8.02 |
| 3.25 | 1.38 | 1.97 | 6.44 | 0.12 | 0.04 | 11.32 |
| 3.35 | 1.66 | 2.55 | 6.12 | 0.36 | 0.10 | 15.09 |
| 3.45 | 2.08 | 2.77 | 5.49 | 0.79 | 0.17 | 14.17 |
| 3.55 | 2.36 | 2.91 | 4.27 | 1.45 | 0.21 | 13.56 |
| 3.65 | 2.64 | 2.47 | 3.07 | 2.27 | 0.26 | 10.37 |
| 3.75 | 2.80 | 2.14 | 2.18 | 3.13 | 0.29 | 8.34 |
| 3.85 | 2.58 | 1.48 | 1.30 | 3.65 | 0.28 | 6.05 |
| 3.95 | 2.99 | 1.12 | 0.98 | 3.97 | 0.24 | 4.71 |
| 4.05 | 2.83 | 0.84 | 0.58 | 3.94 | 0.21 | 3.81 |
| 4.15 | 2.53 | 0.55 | 0.40 | 3.46 | 0.17 | 3.22 |
| 4.25 | 2.50 | 0.39 | 0.34 | 2.87 | 0.13 | 2.58 |
| 4.35 | 2.26 | 0.31 | 0.22 | 2.24 | 0.08 | 2.37 |
| 4.45 | 2.03 | 0.26 | 0.18 | 1.57 | 0.06 | 1.92 |
| 4.55 | 1.78 | 0.22 | 0.27 | 1.18 | 0.05 | 1.86 |
| 4.65 | 1.38 | 0.23 | 0.35 | 0.81 | 0.06 | 1.54 |
| 4.75 | 1.12 | 0.23 | 0.51 | 0.57 | 0.07 | 1.40 |
| 4.85 | 1.01 | 0.23 | 0.58 | 0.42 | 0.09 | 1.35 |
| 4.95 | 0.87 | 0.24 | 0.78 | 0.38 | 0.13 | 1.46 |
| 5.05 | 0.94 | 0.25 | 0.98 | 0.37 | 0.17 | 1.45 |
| 5.15 | 0.84 | 0.25 | 1.27 | 0.40 | 0.24 | 1.77 |
| 5.25 | 1.15 | 0.23 | 1.28 | 0.49 | 0.34 | 2.00 |
| 5.35 | 1.33 | 0.20 | 1.54 | 0.62 | 0.37 | 2.53 |
| 5.45 | 1.49 | 0.19 | 1.58 | 0.72 | 0.44 | 3.08 |
| 5.55 | 1.59 | 0.22 | 1.88 | 0.80 | 0.48 | 3.28 |
| 5.65 | 1.78 | 0.26 | 1.90 | 0.84 | 0.49 | 3.59 |
| 5.75 | 1.81 | 0.33 | 2.14 | 0.91 | 0.52 | 3.48 |
| 5.85 | 1.71 | 0.44 | 2.40 | 0.87 | 0.46 | 3.53 |
| 5.95 | 1.54 | 0.61 | 2.47 | 0.83 | 0.46 | 3.46 |

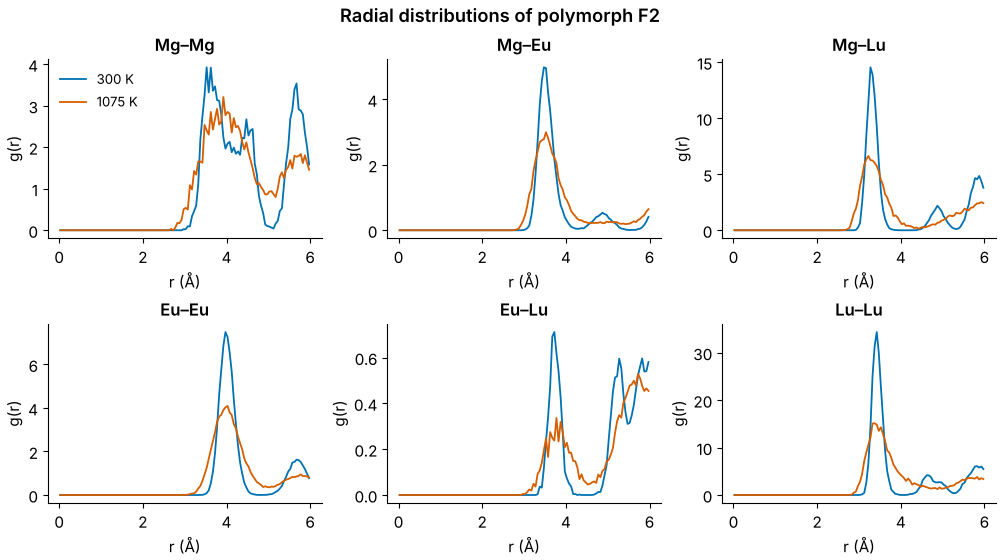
The radial distribution of each pair of elements in polymorph F2, at 300 and 1075 K.

The number of neighbours is the integral of 4πr²ρ g(r) out to the minimum after the first peak, on the finer steps. A peak under 0.8 doesn't count, and a pair is left out unless g(r), smoothed, then falls to under 1 and under 0.6 of the peak within the range gathered.

| T (K) | Pair | Peak (Å) | Height | Minimum (Å) | Of the second round the first | Of the first round the second |
| --- | --- | --- | --- | --- | --- | --- |
| 500 | Mg–Mg | 3.73 | 3.5 | 5.10 | 4.04 | 4.04 |
| 700 | Mg–Mg | 3.58 | 3.2 | 5.10 | 4.03 | 4.03 |
| 875 | Mg–Mg | 3.98 | 3.2 | 4.95 | 3.98 | 3.98 |
| 1075 | Mg–Mg | 3.93 | 3.2 | 5.15 | 4.22 | 4.22 |
| 300 | Mg–Eu | 3.48 | 5.0 | 5.60 | 6.67 | 2.22 |
| 500 | Mg–Eu | 3.48 | 4.0 | 5.60 | 6.67 | 2.22 |
| 700 | Mg–Eu | 3.48 | 3.6 | 5.60 | 6.68 | 2.23 |
| 875 | Mg–Eu | 3.48 | 3.2 | 5.60 | 6.61 | 2.20 |
| 1075 | Mg–Eu | 3.53 | 3.0 | 5.45 | 6.47 | 2.16 |
| 300 | Mg–Lu | 3.28 | 14.5 | 4.10 | 3.33 | 3.33 |
| 500 | Mg–Lu | 3.33 | 10.8 | 4.20 | 3.33 | 3.33 |
| 700 | Mg–Lu | 3.23 | 9.1 | 4.20 | 3.33 | 3.33 |
| 875 | Mg–Lu | 3.28 | 7.6 | 4.40 | 3.34 | 3.34 |
| 1075 | Mg–Lu | 3.23 | 6.6 | 4.45 | 3.35 | 3.35 |
| 300 | Eu–Eu | 3.98 | 7.5 | 4.85 | 10.44 | 10.44 |
| 500 | Eu–Eu | 3.98 | 5.8 | 4.90 | 10.45 | 10.45 |
| 700 | Eu–Eu | 3.98 | 5.0 | 4.95 | 10.48 | 10.48 |
| 875 | Eu–Eu | 4.03 | 4.4 | 5.00 | 10.54 | 10.54 |
| 1075 | Eu–Eu | 4.03 | 4.1 | 5.05 | 10.63 | 10.63 |
| 300 | Lu–Lu | 3.43 | 34.3 | 4.10 | 8.00 | 8.00 |
| 500 | Lu–Lu | 3.43 | 26.2 | 4.15 | 8.03 | 8.03 |
| 700 | Lu–Lu | 3.43 | 22.6 | 4.20 | 8.06 | 8.06 |

## Vibrational spectra

Each element's spectrum is the power of the Fourier transform of its velocities, in overlapping windows of 4 ps, with the frequencies corrected for the time step. For comparison the 810 harmonic modes of the same box were found at 0 K by finite displacements, up to 6.2 THz, and none is imaginary beyond 0.3i THz. The difference between the two is from expansion and anharmonic motion.

The spectrum of Mg in 1/THz, smoothed by a Gaussian of σ = 0.15 THz, up to 6.9 THz and without the empty rows:

| THz | Harmonic | 300 K | 500 K | 700 K | 875 K | 1075 K |
| --- | --- | --- | --- | --- | --- | --- |
| 0.12 | 0.001 | 0.001 | 0.001 | 0.001 | 0.002 | 0.004 |
| 0.38 | 0.002 | 0.004 | 0.004 | 0.004 | 0.007 | 0.012 |
| 0.62 | 0.008 | 0.011 | 0.013 | 0.013 | 0.017 | 0.022 |
| 0.88 | 0.019 | 0.023 | 0.024 | 0.026 | 0.028 | 0.033 |
| 1.12 | 0.033 | 0.032 | 0.032 | 0.036 | 0.036 | 0.042 |
| 1.38 | 0.038 | 0.039 | 0.036 | 0.041 | 0.043 | 0.048 |
| 1.62 | 0.045 | 0.041 | 0.038 | 0.041 | 0.045 | 0.049 |
| 1.88 | 0.034 | 0.037 | 0.035 | 0.036 | 0.040 | 0.044 |
| 2.12 | 0.030 | 0.032 | 0.031 | 0.033 | 0.033 | 0.039 |
| 2.38 | 0.021 | 0.024 | 0.027 | 0.031 | 0.031 | 0.040 |
| 2.62 | 0.010 | 0.022 | 0.029 | 0.037 | 0.037 | 0.048 |
| 2.88 | 0.014 | 0.026 | 0.034 | 0.044 | 0.046 | 0.059 |
| 3.12 | 0.009 | 0.028 | 0.038 | 0.051 | 0.055 | 0.074 |
| 3.38 | 0.006 | 0.031 | 0.046 | 0.061 | 0.071 | 0.094 |
| 3.62 | 0.005 | 0.054 | 0.068 | 0.090 | 0.099 | 0.129 |
| 3.88 | 0.054 | 0.110 | 0.121 | 0.168 | 0.158 | 0.191 |
| 4.12 | 0.133 | 0.192 | 0.230 | 0.302 | 0.261 | 0.286 |
| 4.38 | 0.207 | 0.399 | 0.410 | 0.441 | 0.371 | 0.374 |
| 4.62 | 0.691 | 0.593 | 0.523 | 0.475 | 0.441 | 0.410 |
| 4.88 | 0.580 | 0.533 | 0.489 | 0.439 | 0.472 | 0.415 |
| 5.12 | 0.370 | 0.465 | 0.420 | 0.383 | 0.453 | 0.378 |
| 5.38 | 0.663 | 0.378 | 0.335 | 0.319 | 0.362 | 0.303 |
| 5.62 | 0.180 | 0.265 | 0.302 | 0.284 | 0.246 | 0.227 |
| 5.88 | 0.297 | 0.266 | 0.269 | 0.214 | 0.165 | 0.161 |
| 6.12 | 0.478 | 0.190 | 0.162 | 0.126 | 0.118 | 0.118 |
| 6.38 | 0.068 | 0.077 | 0.086 | 0.079 | 0.087 | 0.090 |
| 6.62 | 0.001 | 0.036 | 0.053 | 0.055 | 0.064 | 0.070 |
| 6.88 | 0.000 | 0.025 | 0.036 | 0.041 | 0.049 | 0.055 |

The spectrum of Eu in 1/THz, smoothed by a Gaussian of σ = 0.15 THz, up to 6.9 THz and without the empty rows:

| THz | Harmonic | 300 K | 500 K | 700 K | 875 K | 1075 K |
| --- | --- | --- | --- | --- | --- | --- |
| 0.12 | 0.009 | 0.006 | 0.007 | 0.008 | 0.012 | 0.019 |
| 0.38 | 0.020 | 0.036 | 0.046 | 0.045 | 0.056 | 0.078 |
| 0.62 | 0.091 | 0.116 | 0.143 | 0.148 | 0.147 | 0.183 |
| 0.88 | 0.218 | 0.247 | 0.279 | 0.302 | 0.291 | 0.327 |
| 1.12 | 0.376 | 0.412 | 0.433 | 0.476 | 0.493 | 0.508 |
| 1.38 | 0.599 | 0.573 | 0.584 | 0.622 | 0.642 | 0.629 |
| 1.62 | 0.682 | 0.636 | 0.640 | 0.633 | 0.637 | 0.613 |
| 1.88 | 0.608 | 0.631 | 0.626 | 0.586 | 0.584 | 0.551 |
| 2.12 | 0.646 | 0.614 | 0.573 | 0.533 | 0.499 | 0.459 |
| 2.38 | 0.535 | 0.428 | 0.372 | 0.339 | 0.310 | 0.289 |
| 2.62 | 0.138 | 0.160 | 0.141 | 0.131 | 0.134 | 0.133 |
| 2.88 | 0.013 | 0.038 | 0.043 | 0.049 | 0.057 | 0.061 |
| 3.12 | 0.002 | 0.015 | 0.021 | 0.026 | 0.031 | 0.035 |
| 3.38 | 0.001 | 0.009 | 0.013 | 0.017 | 0.020 | 0.022 |
| 3.62 | 0.000 | 0.007 | 0.010 | 0.012 | 0.014 | 0.016 |
| 3.88 | 0.003 | 0.007 | 0.009 | 0.011 | 0.011 | 0.012 |
| 4.12 | 0.006 | 0.008 | 0.009 | 0.011 | 0.010 | 0.011 |
| 4.38 | 0.005 | 0.010 | 0.010 | 0.011 | 0.010 | 0.010 |
| 4.62 | 0.011 | 0.012 | 0.010 | 0.009 | 0.008 | 0.008 |
| 4.88 | 0.011 | 0.008 | 0.007 | 0.006 | 0.006 | 0.006 |
| 5.12 | 0.004 | 0.006 | 0.004 | 0.004 | 0.005 | 0.005 |
| 5.38 | 0.006 | 0.004 | 0.003 | 0.003 | 0.004 | 0.003 |
| 5.62 | 0.002 | 0.003 | 0.003 | 0.003 | 0.003 | 0.003 |
| 5.88 | 0.002 | 0.002 | 0.002 | 0.002 | 0.002 | 0.002 |
| 6.12 | 0.003 | 0.002 | 0.002 | 0.001 | 0.001 | 0.002 |
| 6.38 | 0.000 | 0.001 | 0.001 | 0.001 | 0.001 | 0.001 |
| 6.62 | 0.000 | 0.000 | 0.001 | 0.001 | 0.001 | 0.001 |
| 6.88 | 0.000 | 0.000 | 0.000 | 0.001 | 0.001 | 0.001 |

The spectrum of Lu in 1/THz, smoothed by a Gaussian of σ = 0.15 THz, up to 6.9 THz and without the empty rows:

| THz | Harmonic | 300 K | 500 K | 700 K | 875 K | 1075 K |
| --- | --- | --- | --- | --- | --- | --- |
| 0.12 | 0.011 | 0.008 | 0.005 | 0.004 | 0.024 | 0.035 |
| 0.38 | 0.018 | 0.037 | 0.025 | 0.022 | 0.082 | 0.104 |
| 0.62 | 0.052 | 0.074 | 0.074 | 0.060 | 0.163 | 0.174 |
| 0.88 | 0.092 | 0.104 | 0.136 | 0.116 | 0.227 | 0.226 |
| 1.12 | 0.137 | 0.160 | 0.205 | 0.205 | 0.261 | 0.286 |
| 1.38 | 0.264 | 0.289 | 0.316 | 0.338 | 0.297 | 0.351 |
| 1.62 | 0.433 | 0.423 | 0.404 | 0.430 | 0.359 | 0.418 |
| 1.88 | 0.440 | 0.461 | 0.406 | 0.414 | 0.405 | 0.428 |
| 2.12 | 0.405 | 0.416 | 0.387 | 0.380 | 0.399 | 0.365 |
| 2.38 | 0.397 | 0.373 | 0.390 | 0.401 | 0.382 | 0.338 |
| 2.62 | 0.394 | 0.425 | 0.434 | 0.466 | 0.411 | 0.363 |
| 2.88 | 0.491 | 0.459 | 0.448 | 0.452 | 0.374 | 0.319 |
| 3.12 | 0.399 | 0.358 | 0.348 | 0.307 | 0.224 | 0.198 |
| 3.38 | 0.300 | 0.192 | 0.178 | 0.148 | 0.103 | 0.103 |
| 3.62 | 0.044 | 0.063 | 0.057 | 0.058 | 0.055 | 0.059 |
| 3.88 | 0.001 | 0.018 | 0.025 | 0.030 | 0.037 | 0.040 |
| 4.12 | 0.000 | 0.011 | 0.019 | 0.024 | 0.029 | 0.032 |
| 4.38 | 0.007 | 0.017 | 0.021 | 0.025 | 0.026 | 0.028 |
| 4.62 | 0.033 | 0.025 | 0.025 | 0.024 | 0.025 | 0.026 |
| 4.88 | 0.020 | 0.022 | 0.023 | 0.022 | 0.025 | 0.023 |
| 5.12 | 0.010 | 0.018 | 0.018 | 0.018 | 0.023 | 0.019 |
| 5.38 | 0.021 | 0.014 | 0.014 | 0.013 | 0.017 | 0.014 |
| 5.62 | 0.005 | 0.009 | 0.011 | 0.010 | 0.011 | 0.010 |
| 5.88 | 0.007 | 0.007 | 0.008 | 0.007 | 0.007 | 0.007 |
| 6.12 | 0.011 | 0.005 | 0.005 | 0.004 | 0.005 | 0.005 |
| 6.38 | 0.002 | 0.002 | 0.003 | 0.003 | 0.004 | 0.004 |
| 6.62 | 0.000 | 0.001 | 0.002 | 0.002 | 0.003 | 0.003 |
| 6.88 | 0.000 | 0.001 | 0.001 | 0.002 | 0.002 | 0.002 |

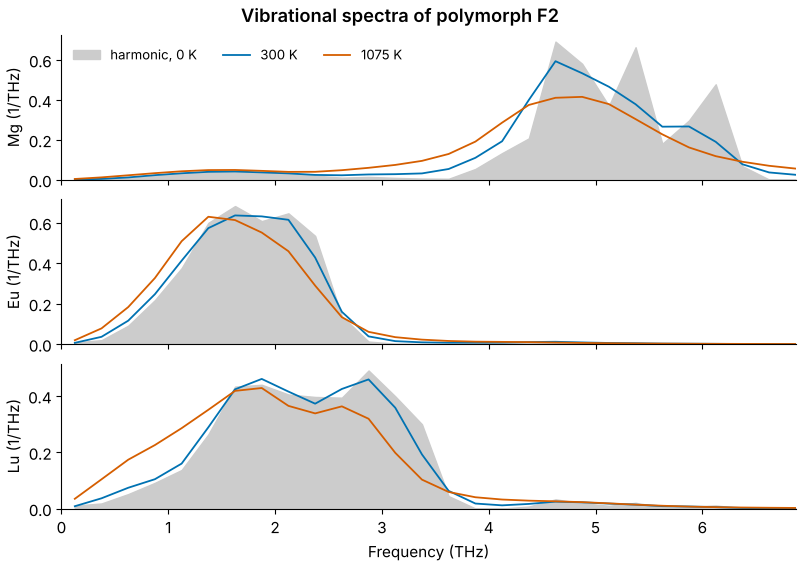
Each element's vibrational spectrum in polymorph F2, from its velocities at 300 and 1075 K, over the harmonic spectrum of the same box at 0 K (grey). Each curve has an area of 1.

Each element's mean frequency is the first moment of its spectrum before smoothing, from 0.2 THz to a quarter above the highest harmonic mode. Broad tails count in it, so it can rise while the peaks fall. The table has it in THz, with the error from the scatter between parts of the run, and its change from the harmonic one.

| Element | Harmonic | 300 K | 500 K | 700 K | 875 K | 1075 K |
| --- | --- | --- | --- | --- | --- | --- |
| Mg | 4.94 | 4.79 ± 0.04 (−3.1%) | 4.77 ± 0.02 (−3.4%) | 4.68 ± 0.01 (−5.3%) | 4.68 ± 0.02 (−5.3%) | 4.58 ± 0.01 (−7.3%) |
| Eu | 1.77 | 1.76 ± 0.01 (−0.3%) | 1.72 ± 0.01 (−2.3%) | 1.70 ± 0.01 (−3.5%) | 1.70 ± 0.01 (−4.0%) | 1.66 ± 0.02 (−5.8%) |
| Lu | 2.36 | 2.31 ± 0.02 (−2.0%) | 2.30 ± 0.02 (−2.3%) | 2.30 ± 0.03 (−2.5%) | 2.15 ± 0.01 (−8.5%) | 2.08 ± 0.03 (−11.5%) |
